# Bound pairs of defects: Zn3BP3O12, polymorph S1

The nominal charges in Zn3BP3O12 are Zn +2, B +3, P +5 and O -2.

Defects of opposite charge attract, and two antisites that undo each other can sit side by side. So the cheapest neutral exchanges or pairs of vacancies were put in one cell and relaxed, the first on its chosen site and the second on the nearest site of its kind. A vacancy near its own interstitial wasn't tried. Such a pair may heal, but where it doesn't it can be much cheaper than the two apart. Such a cell is neutral, but its dipole still meets its images. That is taken away as for two point charges, of the size that the two have when apart, in the static permittivity, and half of it joins the error bar, taken at their nominal charges if those are larger.

The supercell of 114 atoms, the settings of VASP's r²SCAN+rVV10, the formation energy and the crystal's chemical potentials are those of the native point defects. There the perfect cell's energy was −1029.3352 eV, and HSE06's band edges gave E_v = 0.079 eV and a gap of 6.08 eV.

## The O vacancy with the Zn vacancy

The two sites are 1.96 Å apart in the perfect crystal. VASP printed this energy after each step of the relaxation, in eV, and then these last iterations.

```
   1 F= -.10044648E+04 E0= -.10044624E+04  d E =-.475552E-02
   1 F= -.10059281E+04 E0= -.10059281E+04  d E =-.100593E+04
   2 F= -.10065236E+04 E0= -.10065236E+04  d E =-.100652E+04
   3 F= -.10060675E+04 E0= -.10060675E+04  d E =-.100607E+04
   4 F= -.10070895E+04 E0= -.10070895E+04  d E =-.100709E+04
   5 F= -.10074377E+04 E0= -.10074377E+04  d E =-.100744E+04
   6 F= -.10072098E+04 E0= -.10072098E+04  d E =-.100721E+04
   7 F= -.10076416E+04 E0= -.10076416E+04  d E =-.100764E+04
   8 F= -.10077859E+04 E0= -.10077859E+04  d E =-.100779E+04
   9 F= -.10076942E+04 E0= -.10076942E+04  d E =-.100769E+04
  10 F= -.10078761E+04 E0= -.10078761E+04  d E =-.100788E+04
  11 F= -.10079648E+04 E0= -.10079648E+04  d E =-.100796E+04
  12 F= -.10078945E+04 E0= -.10078945E+04  d E =-.100789E+04
  13 F= -.10080113E+04 E0= -.10080113E+04  d E =-.100801E+04
  14 F= -.10079638E+04 E0= -.10079638E+04  d E =-.100796E+04
  15 F= -.10080645E+04 E0= -.10080645E+04  d E =-.100806E+04
  16 F= -.10080284E+04 E0= -.10080284E+04  d E =-.100803E+04
  17 F= -.10080799E+04 E0= -.10080799E+04  d E =-.100808E+04
  18 F= -.10080447E+04 E0= -.10080447E+04  d E =-.100804E+04
  19 F= -.10080855E+04 E0= -.10080855E+04  d E =-.100809E+04
  20 F= -.10080695E+04 E0= -.10080695E+04  d E =-.100807E+04
  21 F= -.10080914E+04 E0= -.10080914E+04  d E =-.100809E+04
  22 F= -.10080603E+04 E0= -.10080603E+04  d E =-.100806E+04
  23 F= -.10081002E+04 E0= -.10081002E+04  d E =-.100810E+04
  24 F= -.10080872E+04 E0= -.10080872E+04  d E =-.100809E+04
  25 F= -.10081056E+04 E0= -.10081056E+04  d E =-.100811E+04
  26 F= -.10080855E+04 E0= -.10080855E+04  d E =-.100809E+04
  27 F= -.10081181E+04 E0= -.10081181E+04  d E =-.100812E+04
  28 F= -.10081082E+04 E0= -.10081082E+04  d E =-.100811E+04
  29 F= -.10081162E+04 E0= -.10081162E+04  d E =-.100812E+04
  30 F= -.10081026E+04 E0= -.10081026E+04  d E =-.100810E+04
  31 F= -.10081205E+04 E0= -.10081205E+04  d E =-.100812E+04
  32 F= -.10080885E+04 E0= -.10080885E+04  d E =-.100809E+04
  33 F= -.10081281E+04 E0= -.10081281E+04  d E =-.100813E+04
  34 F= -.10081156E+04 E0= -.10081156E+04  d E =-.100812E+04
  35 F= -.10081303E+04 E0= -.10081303E+04  d E =-.100813E+04
  36 F= -.10081146E+04 E0= -.10081146E+04  d E =-.100811E+04
  37 F= -.10081332E+04 E0= -.10081332E+04  d E =-.100813E+04
  38 F= -.10081156E+04 E0= -.10081156E+04  d E =-.100812E+04
  39 F= -.10081351E+04 E0= -.10081351E+04  d E =-.100814E+04
  40 F= -.10081141E+04 E0= -.10081141E+04  d E =-.100811E+04
  41 F= -.10081369E+04 E0= -.10081369E+04  d E =-.100814E+04
  42 F= -.10081335E+04 E0= -.10081335E+04  d E =-.100813E+04
  43 F= -.10081379E+04 E0= -.10081379E+04  d E =-.100814E+04
  44 F= -.10081320E+04 E0= -.10081320E+04  d E =-.100813E+04
   1 F= -.10081323E+04 E0= -.10081323E+04  d E =-.150840E-20

       N       E                     dE             d eps       ncg     rms          rms(c)
DAV:   1    -0.100813229125E+04   -0.10081E+04   -0.12186E-06   408   0.494E-03    0.129E-03
DAV:   2    -0.100813229128E+04   -0.29453E-07   -0.64810E-07   408   0.219E-03    0.927E-04
DAV:   3    -0.100813229132E+04   -0.39880E-07   -0.15880E-07   384   0.881E-04
   1 F= -.10081323E+04 E0= -.10081323E+04  d E =-.150840E-20

  free  energy   TOTEN  =     -1008.13229132 eV
  energy  without entropy=    -1008.13229132  energy(sigma->0) =    -1008.13229132
```

With the other k-point the same atoms gave this.

```
   1 F= -.10081538E+04 E0= -.10081538E+04  d E =-.931806E-32
```

Among the native defects, the two relaxed states gave these values.

| State | E_defect − E_perfect (eV) | Far atoms' constant (V) | E_corr (eV) | E_f against the pure elements, at E_F = 0 (eV) |
|---|---|---|---|---|
| O vacancy at +2 | 3.743 | 0.130 | 0.721 | −1.05 |
| Zn vacancy at −2 | 17.527 | 0.020 | 1.020 | 9.83 |

The pair's cell lies −1008.1323 − (−1029.3352) = 21.203 eV from the perfect one, and its largest force ended at 0.207 eV/Å. The relaxation and the second sampling of k took 131 min of wall time on 16 CPU cores. Far apart the two are cheapest at charges +2 and −2, where they cost (3.743) + (0.721) + (17.527) + (1.020) = 23.011 eV, counting each one's difference and its correction. Two such point charges attract by 4.123 eV among their images and by 4.087 eV alone, so +0.037 eV is added to the pair's cell. Their binding energy is 23.011 − (21.240) = 1.77 ± 0.48 eV, where a positive value means that they attract. The error bar covers the k-points, the corrections and the three relaxations, and leaves out strain between images and the functional. With the removed atoms returned to their reservoirs, the pair costs 3.32 eV when O-rich and 3.32 eV when O-poor.

At the undoped crystal's Fermi level at 600 K a lone defect can take another charge. In their lowest charges there, the two cost 5.09 eV when O-rich and 2.50 eV when O-poor, so against those the neutral pair is bound by 1.77 and −0.82 eV. A charged pair wasn't tried, and could bind more.

## The B-on-P antisite with the P-on-B antisite

The two sites are 2.80 Å apart in the perfect crystal. VASP printed this energy after each step of the relaxation, in eV, and then these last iterations.

```
   1 F= -.10214110E+04 E0= -.10214110E+04  d E =-.448981E-11
   1 F= -.10238009E+04 E0= -.10238009E+04  d E =-.102380E+04
   2 F= -.10237144E+04 E0= -.10237144E+04  d E =-.102371E+04
   3 F= -.10250134E+04 E0= -.10250134E+04  d E =-.102501E+04
   4 F= -.10256697E+04 E0= -.10256697E+04  d E =-.102567E+04
   5 F= -.10255347E+04 E0= -.10255347E+04  d E =-.102553E+04
   6 F= -.10260228E+04 E0= -.10260228E+04  d E =-.102602E+04
   7 F= -.10261362E+04 E0= -.10261362E+04  d E =-.102614E+04
   8 F= -.10260217E+04 E0= -.10260217E+04  d E =-.102602E+04
   9 F= -.10262961E+04 E0= -.10262961E+04  d E =-.102630E+04
  10 F= -.10263474E+04 E0= -.10263474E+04  d E =-.102635E+04
  11 F= -.10263515E+04 E0= -.10263515E+04  d E =-.102635E+04
  12 F= -.10263634E+04 E0= -.10263634E+04  d E =-.102636E+04
  13 F= -.10263598E+04 E0= -.10263598E+04  d E =-.102636E+04
  14 F= -.10263715E+04 E0= -.10263715E+04  d E =-.102637E+04
  15 F= -.10263825E+04 E0= -.10263825E+04  d E =-.102638E+04
  16 F= -.10263860E+04 E0= -.10263860E+04  d E =-.102639E+04
  17 F= -.10263877E+04 E0= -.10263877E+04  d E =-.102639E+04
  18 F= -.10263981E+04 E0= -.10263981E+04  d E =-.102640E+04
  19 F= -.10264130E+04 E0= -.10264130E+04  d E =-.102641E+04
  20 F= -.10264157E+04 E0= -.10264157E+04  d E =-.102642E+04
  21 F= -.10264302E+04 E0= -.10264302E+04  d E =-.102643E+04
  22 F= -.10264216E+04 E0= -.10264216E+04  d E =-.102642E+04
  23 F= -.10264382E+04 E0= -.10264382E+04  d E =-.102644E+04
  24 F= -.10264308E+04 E0= -.10264308E+04  d E =-.102643E+04
  25 F= -.10264429E+04 E0= -.10264429E+04  d E =-.102644E+04
  26 F= -.10264375E+04 E0= -.10264375E+04  d E =-.102644E+04
  27 F= -.10264555E+04 E0= -.10264555E+04  d E =-.102646E+04
  28 F= -.10264324E+04 E0= -.10264324E+04  d E =-.102643E+04
  29 F= -.10264616E+04 E0= -.10264616E+04  d E =-.102646E+04
  30 F= -.10264594E+04 E0= -.10264594E+04  d E =-.102646E+04
  31 F= -.10264632E+04 E0= -.10264632E+04  d E =-.102646E+04
  32 F= -.10264557E+04 E0= -.10264557E+04  d E =-.102646E+04
  33 F= -.10264678E+04 E0= -.10264678E+04  d E =-.102647E+04
  34 F= -.10264545E+04 E0= -.10264545E+04  d E =-.102645E+04
  35 F= -.10264701E+04 E0= -.10264701E+04  d E =-.102647E+04
  36 F= -.10264549E+04 E0= -.10264549E+04  d E =-.102645E+04
  37 F= -.10264727E+04 E0= -.10264727E+04  d E =-.102647E+04
  38 F= -.10264523E+04 E0= -.10264523E+04  d E =-.102645E+04
  39 F= -.10264746E+04 E0= -.10264746E+04  d E =-.102647E+04
  40 F= -.10264719E+04 E0= -.10264719E+04  d E =-.102647E+04
  41 F= -.10264750E+04 E0= -.10264750E+04  d E =-.102648E+04
  42 F= -.10264709E+04 E0= -.10264709E+04  d E =-.102647E+04
   1 F= -.10264708E+04 E0= -.10264708E+04  d E =-.801003E-27

       N       E                     dE             d eps       ncg     rms          rms(c)
DAV:   1    -0.102647087228E+04   -0.10265E+04   -0.18977E-03   712   0.202E-01    0.632E-02
DAV:   2    -0.102647079534E+04    0.76940E-04   -0.67220E-04   488   0.144E-01    0.530E-02
DAV:   3    -0.102647075564E+04    0.39699E-04   -0.53272E-04   520   0.969E-02    0.242E-02
DAV:   4    -0.102647077567E+04   -0.20026E-04   -0.37160E-04   464   0.613E-02
   1 F= -.10264708E+04 E0= -.10264708E+04  d E =-.801003E-27

  free  energy   TOTEN  =     -1026.47077567 eV
  energy  without entropy=    -1026.47077567  energy(sigma->0) =    -1026.47077567
```

With the other k-point the same atoms gave this.

```
   1 F= -.10264904E+04 E0= -.10264904E+04  d E =-.263712E-13
```

Among the native defects, the two relaxed states gave these values.

| State | E_defect − E_perfect (eV) | Far atoms' constant (V) | E_corr (eV) | E_f against the pure elements, at E_F = 0 (eV) |
|---|---|---|---|---|
| B-on-P antisite at −2 | 9.610 | −0.009 | 0.963 | 8.84 |
| P-on-B antisite at +2 | −5.679 | −0.055 | 1.091 | −2.86 |

The pair's cell lies −1026.4708 − (−1029.3352) = 2.864 eV from the perfect one, and its largest force ended at 0.154 eV/Å. The relaxation and the second sampling of k took 55 min of wall time on 16 CPU cores. Far apart the two are cheapest at charges −2 and +2, where they cost (9.610) + (0.963) + (−5.679) + (1.091) = 5.984 eV, counting each one's difference and its correction. Two such point charges attract by 2.711 eV among their images and by 2.618 eV alone, so +0.093 eV is added to the pair's cell. Their binding energy is 5.984 − (2.957) = 3.03 ± 0.45 eV, where a positive value means that they attract. The error bar covers the k-points, the corrections and the three relaxations, and leaves out strain between images and the functional. An exchange adds and removes nothing, so the pair costs 2.96 eV under any conditions.

At the undoped crystal's Fermi level at 600 K a lone defect can take another charge. In their lowest charges there, the two cost 5.46 eV when O-rich and 5.69 eV when O-poor, so against those the neutral pair is bound by 2.50 and 2.74 eV. A charged pair wasn't tried, and could bind more.

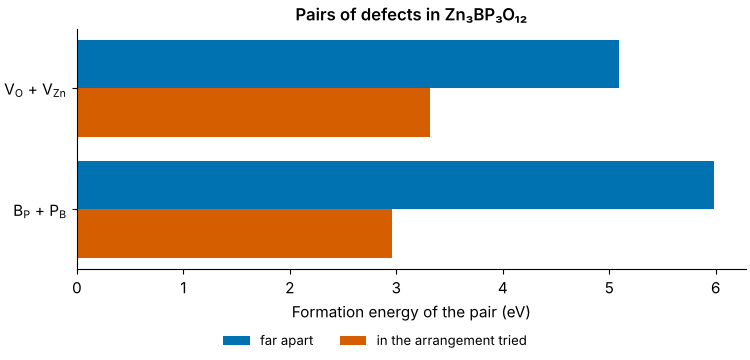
Each neutral pair's formation energy with its two defects far apart, and with the second on the nearest site of its kind to the first one's chosen site, which needn't be the closest pair in the crystal. The difference is their binding energy. A subscript is the site.

One arrangement of each pair was tried: the first defect on its chosen site, and the second on the nearest to that, which needn't be its own best. Another may bind more strongly.
